# Fermi surface and conduction: Na2Cu4TeCl8, polymorph S777

The bands are VASP's, in r²SCAN, with a Hubbard U where the polymorph has one.

The nominal charges in Na2Cu4TeCl8 are Na +1, Cu +2, Te -2 and Cl -1.

## Fermi surface and conduction of Na2Cu4TeCl8 (S777)

The values are those of state S777, which stands for the polymorph.

The cell, in Å, is the one relaxed in r²SCAN+rVV10, with 15 atoms. Tensors are in its Cartesian frame.

```
    3.7314     0.0117    -0.0033
   -0.3081     8.9473    -0.0131
   -1.8299    -0.6480     9.7374
```

The density was found in r²SCAN+U, in VASP, with plane waves to 500 eV on a 9×4×4 mesh. 1 atom starts with a moment, and on the density's mesh the cell ends with 1.33 μB. The moments are kept fully ordered at every temperature. U − J is 4.2 eV on Cu, as fixed by matching HSE06's moment in this compound. The levels were then calculated on an 18×8×8 mesh, at 580 distinct points, and BoltzTraP2's Fourier series carried them to a 135×55×49 one. All that took 1347 s on 60 CPUs (Intel Xeon). These are the levels of the 8 bands that come nearest to the Fermi level, in eV from VASP's value of it, at the 120 points where one is nearest.

| k | Band 75↑ | Band 76↑ | Band 77↑ | Band 73↓ | Band 74↓ | Band 75↓ | Band 76↓ | Band 77↓ |
| --- | --- | --- | --- | --- | --- | --- | --- | --- |
| (−0.167, −0.25, 0.125) | −0.599 | −0.521 | 0.062 | −0.532 | −0.420 | −0.003 | 0.088 | 0.545 |
| (0.167, 0.125, 0) | −0.584 | −0.519 | 0.063 | −0.534 | −0.431 | −0.004 | 0.087 | 0.563 |
| (−0.167, −0.375, 0.25) | −0.613 | −0.523 | 0.063 | −0.529 | −0.435 | −0.004 | 0.086 | 0.511 |
| (0.167, 0.25, 0) | −0.603 | −0.524 | 0.063 | −0.542 | −0.428 | −0.005 | 0.089 | 0.553 |
| (−0.167, −0.375, 0.125) | −0.612 | −0.524 | 0.063 | −0.536 | −0.424 | −0.005 | 0.088 | 0.540 |
| (−0.167, −0.125, 0.125) | −0.581 | −0.515 | 0.060 | −0.522 | −0.419 | −0.005 | 0.088 | 0.555 |
| (0.167, 0, 0) | −0.572 | −0.515 | 0.064 | −0.523 | −0.435 | −0.008 | 0.084 | 0.574 |
| (−0.167, −0.25, 0.25) | −0.597 | −0.521 | 0.063 | −0.525 | −0.426 | −0.008 | 0.089 | 0.521 |
| (−0.167, 0.5, 0.25) | −0.612 | −0.521 | 0.064 | −0.522 | −0.443 | −0.009 | 0.090 | 0.509 |
| (0.167, 0.375, 0) | −0.612 | −0.528 | 0.063 | −0.539 | −0.427 | −0.010 | 0.090 | 0.551 |
| (−0.167, 0, 0.125) | −0.570 | −0.510 | 0.061 | −0.513 | −0.420 | −0.010 | 0.089 | 0.564 |
| (−0.167, 0.5, 0.125) | −0.608 | −0.524 | 0.064 | −0.528 | −0.430 | −0.011 | 0.088 | 0.543 |
| (0.167, 0.25, 0.125) | −0.606 | −0.528 | 0.065 | −0.541 | −0.446 | −0.013 | 0.091 | 0.542 |
| (−0.167, 0.125, 0) | −0.568 | −0.517 | 0.066 | −0.514 | −0.439 | −0.014 | 0.083 | 0.581 |
| (0.167, 0.125, 0.125) | −0.587 | −0.525 | 0.068 | −0.540 | −0.453 | −0.014 | 0.088 | 0.552 |
| (−0.167, −0.375, 0.375) | −0.616 | −0.526 | 0.064 | −0.519 | −0.450 | −0.014 | 0.093 | 0.482 |
| (0.167, 0.5, 0) | −0.605 | −0.531 | 0.063 | −0.528 | −0.430 | −0.015 | 0.087 | 0.557 |
| (−0.167, 0.125, 0.125) | −0.568 | −0.512 | 0.063 | −0.507 | −0.427 | −0.016 | 0.091 | 0.567 |
| (0.167, 0.375, 0.125) | −0.614 | −0.531 | 0.062 | −0.533 | −0.442 | −0.016 | 0.092 | 0.539 |
| (−0.167, −0.125, 0.25) | −0.581 | −0.513 | 0.062 | −0.515 | −0.421 | −0.016 | 0.094 | 0.532 |
| (0.167, 0, 0.125) | −0.575 | −0.522 | 0.070 | −0.529 | −0.461 | −0.017 | 0.085 | 0.564 |
| (−0.167, 0.375, 0.125) | −0.593 | −0.524 | 0.066 | −0.516 | −0.435 | −0.017 | 0.090 | 0.552 |
| (−0.167, 0.25, 0) | −0.572 | −0.526 | 0.067 | −0.510 | −0.441 | −0.018 | 0.083 | 0.578 |
| (−0.167, 0.375, 0.25) | −0.601 | −0.520 | 0.064 | −0.508 | −0.447 | −0.018 | 0.098 | 0.516 |
| (−0.167, 0.5, 0.375) | −0.616 | −0.522 | 0.062 | −0.509 | −0.457 | −0.018 | 0.099 | 0.476 |
| (−0.167, 0.375, 0) | −0.588 | −0.531 | 0.065 | −0.515 | −0.437 | −0.019 | 0.084 | 0.568 |
| (−0.167, 0.25, 0.125) | −0.576 | −0.520 | 0.065 | −0.507 | −0.434 | −0.019 | 0.091 | 0.562 |
| (0.167, 0.5, 0.125) | −0.606 | −0.536 | 0.060 | −0.520 | −0.444 | −0.020 | 0.089 | 0.545 |
| (0.167, −0.125, 0.125) | −0.573 | −0.524 | 0.070 | −0.516 | −0.464 | −0.021 | 0.082 | 0.570 |
| (−0.167, −0.25, 0.375) | −0.598 | −0.526 | 0.066 | −0.523 | −0.440 | −0.021 | 0.095 | 0.494 |
| (0.167, −0.375, 0.125) | −0.589 | −0.538 | 0.062 | −0.509 | −0.452 | −0.023 | 0.084 | 0.557 |
| (0.167, −0.25, 0.125) | −0.576 | −0.532 | 0.066 | −0.508 | −0.460 | −0.023 | 0.081 | 0.567 |
| (−0.167, 0, 0.25) | −0.574 | −0.508 | 0.061 | −0.506 | −0.422 | −0.023 | 0.099 | 0.538 |
| (−0.167, 0.25, 0.25) | −0.585 | −0.518 | 0.063 | −0.500 | −0.442 | −0.026 | 0.103 | 0.526 |
| (−0.167, 0.125, 0.25) | −0.574 | −0.512 | 0.061 | −0.500 | −0.430 | −0.027 | 0.103 | 0.535 |
| (0.167, 0.25, 0.25) | −0.605 | −0.533 | 0.068 | −0.525 | −0.466 | −0.027 | 0.095 | 0.517 |
| (0.167, 0.375, 0.25) | −0.617 | −0.534 | 0.063 | −0.517 | −0.460 | −0.027 | 0.097 | 0.511 |
| (0.167, 0.5, 0.25) | −0.610 | −0.537 | 0.059 | −0.507 | −0.459 | −0.029 | 0.096 | 0.513 |
| (−0.167, 0.375, 0.375) | −0.607 | −0.523 | 0.061 | −0.500 | −0.455 | −0.029 | 0.109 | 0.480 |
| (0.167, 0.375, 0.5) | −0.618 | −0.531 | 0.064 | −0.509 | −0.462 | −0.029 | 0.101 | 0.470 |
| (0.167, 0.125, 0.25) | −0.586 | −0.533 | 0.073 | −0.528 | −0.473 | −0.031 | 0.094 | 0.528 |
| (0.167, 0.5, 0.5) | −0.619 | −0.528 | 0.060 | −0.502 | −0.460 | −0.032 | 0.107 | 0.463 |
| (0.167, −0.375, 0.25) | −0.595 | −0.541 | 0.059 | −0.500 | −0.464 | −0.033 | 0.093 | 0.523 |
| (0.167, 0.375, 0.375) | −0.619 | −0.534 | 0.064 | −0.505 | −0.468 | −0.034 | 0.102 | 0.482 |
| (−0.167, −0.125, 0.375) | −0.584 | −0.519 | 0.067 | −0.518 | −0.433 | −0.034 | 0.102 | 0.506 |
| (0.167, 0, 0.25) | −0.576 | −0.532 | 0.074 | −0.526 | −0.479 | −0.035 | 0.092 | 0.538 |
| (0.167, −0.25, 0.25) | −0.582 | −0.539 | 0.064 | −0.502 | −0.472 | −0.036 | 0.091 | 0.535 |
| (0.167, 0.5, 0.375) | −0.617 | −0.534 | 0.059 | −0.500 | −0.462 | −0.036 | 0.105 | 0.479 |
| (0.167, 0.25, 0.5) | −0.599 | −0.534 | 0.069 | −0.519 | −0.457 | −0.036 | 0.101 | 0.483 |
| (0.167, −0.125, 0.25) | −0.576 | −0.534 | 0.071 | −0.512 | −0.479 | −0.037 | 0.091 | 0.541 |
| (0.167, 0.25, 0.375) | −0.602 | −0.536 | 0.070 | −0.513 | −0.471 | −0.038 | 0.100 | 0.493 |
| (−0.167, 0.25, 0.375) | −0.592 | −0.525 | 0.061 | −0.498 | −0.447 | −0.040 | 0.114 | 0.491 |
| (−0.167, 0, 0.375) | −0.578 | −0.515 | 0.066 | −0.509 | −0.432 | −0.042 | 0.109 | 0.510 |
| (−0.167, 0.375, 0.5) | −0.608 | −0.531 | 0.059 | −0.500 | −0.453 | −0.042 | 0.114 | 0.467 |
| (0.167, −0.375, 0.375) | −0.603 | −0.538 | 0.058 | −0.498 | −0.458 | −0.043 | 0.107 | 0.486 |
| (−0.167, 0.125, 0.375) | −0.580 | −0.521 | 0.063 | −0.501 | −0.438 | −0.045 | 0.114 | 0.504 |
| (0.167, 0.125, 0.375) | −0.582 | −0.537 | 0.075 | −0.522 | −0.471 | −0.046 | 0.101 | 0.505 |
| (0.167, 0.125, 0.5) | −0.583 | −0.530 | 0.072 | −0.524 | −0.451 | −0.047 | 0.105 | 0.495 |
| (0.167, −0.25, 0.375) | −0.587 | −0.541 | 0.062 | −0.501 | −0.460 | −0.050 | 0.107 | 0.498 |
| (−0.167, 0.25, 0.5) | −0.592 | −0.535 | 0.061 | −0.501 | −0.448 | −0.051 | 0.117 | 0.479 |
| (0.167, 0, 0.375) | −0.575 | −0.536 | 0.074 | −0.522 | −0.468 | −0.052 | 0.103 | 0.512 |
| (0.167, −0.125, 0.375) | −0.578 | −0.539 | 0.069 | −0.510 | −0.464 | −0.053 | 0.105 | 0.509 |
| (0.167, 0, 0.5) | −0.578 | −0.528 | 0.071 | −0.517 | −0.447 | −0.056 | 0.111 | 0.499 |
| (−0.167, 0.125, 0.5) | −0.580 | −0.533 | 0.066 | −0.507 | −0.447 | −0.057 | 0.116 | 0.492 |
| (0.111, 0, 0.5) | −0.545 | −0.495 | 0.495 | −0.448 | −0.393 | 0.097 | 0.420 | 0.586 |
| (−0.111, 0.125, 0.5) | −0.543 | −0.498 | 0.493 | −0.441 | −0.391 | 0.098 | 0.431 | 0.571 |
| (0.111, 0.125, 0.5) | −0.554 | −0.490 | 0.496 | −0.458 | −0.397 | 0.102 | 0.412 | 0.591 |
| (−0.111, 0.25, 0.5) | −0.549 | −0.491 | 0.491 | −0.440 | −0.391 | 0.103 | 0.438 | 0.556 |
| (−0.111, 0, 0.375) | −0.541 | −0.480 | 0.492 | −0.441 | −0.379 | 0.104 | 0.465 | 0.558 |
| (0.222, 0.375, 0) | −0.665 | −0.647 | −0.260 | −0.594 | −0.530 | −0.258 | −0.106 | 0.527 |
| (−0.222, 0.5, 0.125) | −0.669 | −0.636 | −0.253 | −0.590 | −0.524 | −0.269 | −0.106 | 0.529 |
| (0.111, 0, 0.375) | −0.545 | −0.498 | 0.497 | −0.451 | −0.410 | 0.106 | 0.396 | 0.614 |
| (−0.111, 0.125, 0.375) | −0.540 | −0.483 | 0.491 | −0.437 | −0.382 | 0.106 | 0.473 | 0.542 |
| (0.111, −0.125, 0.375) | −0.543 | −0.499 | 0.494 | −0.440 | −0.405 | 0.106 | 0.406 | 0.603 |
| (0.222, 0.5, 0) | −0.666 | −0.637 | −0.257 | −0.581 | −0.537 | −0.269 | −0.107 | 0.536 |
| (−0.222, 0.375, 0.125) | −0.673 | −0.608 | −0.252 | −0.584 | −0.522 | −0.277 | −0.107 | 0.541 |
| (0.222, 0.25, 0) | −0.669 | −0.624 | −0.263 | −0.603 | −0.517 | −0.251 | −0.108 | 0.525 |
| (0.222, 0.25, 0.125) | −0.661 | −0.623 | −0.262 | −0.596 | −0.527 | −0.249 | −0.108 | 0.510 |
| (−0.111, −0.125, 0.375) | −0.550 | −0.475 | 0.492 | −0.448 | −0.380 | 0.108 | 0.453 | 0.568 |
| (−0.222, 0.25, 0.125) | −0.671 | −0.582 | −0.255 | −0.584 | −0.510 | −0.279 | −0.109 | 0.550 |
| (0.111, −0.25, 0.375) | −0.548 | −0.494 | 0.491 | −0.436 | −0.400 | 0.109 | 0.417 | 0.588 |
| (0.111, 0.25, 0.5) | −0.566 | −0.483 | 0.494 | −0.463 | −0.399 | 0.109 | 0.409 | 0.585 |
| (−0.111, 0.375, 0.5) | −0.557 | −0.479 | 0.490 | −0.443 | −0.392 | 0.109 | 0.434 | 0.551 |
| (0.222, 0, 0) | −0.663 | −0.574 | −0.263 | −0.602 | −0.504 | −0.263 | −0.110 | 0.545 |
| (0.222, 0.125, 0) | −0.662 | −0.595 | −0.265 | −0.606 | −0.506 | −0.253 | −0.110 | 0.533 |
| (−0.222, 0.375, 0) | −0.673 | −0.607 | −0.254 | −0.574 | −0.535 | −0.276 | −0.110 | 0.549 |
| (0.222, 0.125, 0.125) | −0.658 | −0.594 | −0.260 | −0.602 | −0.518 | −0.250 | −0.110 | 0.518 |
| (0.222, 0.375, 0.125) | −0.662 | −0.644 | −0.265 | −0.582 | −0.540 | −0.255 | −0.110 | 0.512 |
| (−0.222, −0.375, 0.125) | −0.663 | −0.644 | −0.258 | −0.598 | −0.518 | −0.257 | −0.110 | 0.521 |
| (0.111, 0.125, 0.375) | −0.555 | −0.492 | 0.497 | −0.463 | −0.412 | 0.110 | 0.390 | 0.614 |
| (−0.222, 0.125, 0) | −0.668 | −0.569 | −0.257 | −0.592 | −0.513 | −0.271 | −0.111 | 0.555 |
| (−0.222, 0.25, 0) | −0.673 | −0.581 | −0.253 | −0.580 | −0.526 | −0.276 | −0.111 | 0.556 |
| (−0.111, 0.25, 0.375) | −0.547 | −0.476 | 0.490 | −0.437 | −0.386 | 0.111 | 0.469 | 0.534 |
| (0.222, 0, 0.125) | −0.661 | −0.573 | −0.258 | −0.597 | −0.521 | −0.256 | −0.113 | 0.530 |
| (−0.222, 0.125, 0.125) | −0.666 | −0.567 | −0.262 | −0.589 | −0.496 | −0.275 | −0.113 | 0.551 |
| (0.111, −0.375, 0.375) | −0.555 | −0.484 | 0.490 | −0.437 | −0.397 | 0.113 | 0.421 | 0.578 |
| (0.222, 0.5, 0.125) | −0.667 | −0.635 | −0.266 | −0.567 | −0.550 | −0.262 | −0.114 | 0.522 |
| (−0.222, 0.375, 0.25) | −0.673 | −0.611 | −0.256 | −0.580 | −0.524 | −0.267 | −0.114 | 0.515 |
| (0.111, 0.25, 0.375) | −0.565 | −0.484 | 0.496 | −0.463 | −0.410 | 0.114 | 0.392 | 0.606 |
| (0.111, 0.375, 0.5) | −0.566 | −0.475 | 0.492 | −0.457 | −0.399 | 0.114 | 0.413 | 0.572 |
| (0.111, 0.5, 0.5) | −0.563 | −0.472 | 0.490 | −0.449 | −0.395 | 0.114 | 0.423 | 0.559 |
| (−0.111, −0.25, 0.375) | −0.561 | −0.471 | 0.491 | −0.455 | −0.385 | 0.115 | 0.443 | 0.566 |
| (−0.222, 0.5, 0.25) | −0.671 | −0.634 | −0.255 | −0.589 | −0.523 | −0.258 | −0.116 | 0.504 |
| (0.111, 0.5, 0.375) | −0.561 | −0.476 | 0.491 | −0.444 | −0.398 | 0.116 | 0.413 | 0.581 |
| (−0.222, −0.25, 0.125) | −0.665 | −0.619 | −0.263 | −0.600 | −0.505 | −0.249 | −0.117 | 0.523 |
| (0.222, −0.125, 0.125) | −0.667 | −0.570 | −0.257 | −0.584 | −0.534 | −0.261 | −0.117 | 0.540 |
| (0.222, 0.25, 0.25) | −0.654 | −0.618 | −0.261 | −0.569 | −0.533 | −0.248 | −0.117 | 0.486 |
| (−0.222, 0.25, 0.25) | −0.669 | −0.584 | −0.261 | −0.576 | −0.511 | −0.270 | −0.117 | 0.527 |
| (0.111, 0.375, 0.375) | −0.566 | −0.477 | 0.493 | −0.454 | −0.404 | 0.117 | 0.401 | 0.593 |
| (0.222, 0.125, 0.25) | −0.654 | −0.589 | −0.258 | −0.576 | −0.527 | −0.248 | −0.118 | 0.496 |
| (−0.111, 0.375, 0.375) | −0.555 | −0.464 | 0.490 | −0.439 | −0.389 | 0.118 | 0.453 | 0.539 |
| (−0.222, 0, 0.125) | −0.661 | −0.569 | −0.269 | −0.594 | −0.488 | −0.264 | −0.119 | 0.544 |
| (0.222, 0.375, 0.25) | −0.662 | −0.638 | −0.267 | −0.558 | −0.543 | −0.251 | −0.119 | 0.485 |
| (0.222, −0.375, 0.125) | −0.672 | −0.607 | −0.263 | −0.562 | −0.552 | −0.266 | −0.120 | 0.534 |
| (0.222, −0.25, 0.125) | −0.672 | −0.582 | −0.259 | −0.570 | −0.546 | −0.265 | −0.121 | 0.542 |
| (−0.222, −0.125, 0.125) | −0.662 | −0.589 | −0.268 | −0.599 | −0.492 | −0.252 | −0.121 | 0.532 |
| (−0.111, 0, 0.25) | −0.534 | −0.463 | 0.489 | −0.438 | −0.365 | 0.121 | 0.496 | 0.555 |
| (−0.111, −0.375, 0.375) | −0.563 | −0.464 | 0.490 | −0.453 | −0.389 | 0.121 | 0.438 | 0.558 |
| (−0.111, 0.5, 0.375) | −0.560 | −0.459 | 0.490 | −0.445 | −0.391 | 0.122 | 0.441 | 0.548 |
| (0.222, 0, 0.25) | −0.657 | −0.571 | −0.257 | −0.575 | −0.529 | −0.250 | −0.123 | 0.507 |

For the density VASP printed:

```
       N       E                     dE             d eps       ncg     rms          rms(c)
DAV:   1     0.310466093614E+04    0.31047E+04   -0.73059E+04 36060   0.201E+03
DAV:   2     0.356006900005E+03   -0.27487E+04   -0.25992E+04 40710   0.860E+02
DAV:   3    -0.113813201884E+03   -0.46982E+03   -0.43027E+03 51260   0.489E+02
DAV:   4    -0.163771845232E+03   -0.49959E+02   -0.48889E+02 57100   0.198E+02
DAV:   5    -0.166800450853E+03   -0.30286E+01   -0.30022E+01 58010   0.506E+01
DAV:   6    -0.166977655180E+03   -0.17720E+00   -0.17626E+00 56260   0.129E+01    0.138E+01
DAV:   7    -0.133257361372E+03    0.33720E+02   -0.24016E+01 47770   0.112E+02    0.102E+01
DAV:   8    -0.132813744448E+03    0.44362E+00   -0.21488E+00 52630   0.270E+01    0.772E+00
DAV:   9    -0.132623504793E+03    0.19024E+00   -0.17983E+00 52750   0.274E+01    0.484E+00
DAV:  10    -0.132651643409E+03   -0.28139E-01   -0.10025E+00 53830   0.258E+01    0.321E+00
DAV:  11    -0.132700678079E+03   -0.49035E-01   -0.31108E-01 58400   0.146E+01    0.226E+00
DAV:  12    -0.132691856711E+03    0.88214E-02   -0.12194E-01 55220   0.111E+01    0.118E+00
DAV:  13    -0.132684464568E+03    0.73921E-02   -0.59364E-02 55910   0.681E+00    0.446E-01
DAV:  14    -0.132685541243E+03   -0.10767E-02   -0.16649E-02 51980   0.359E+00    0.260E-01
DAV:  15    -0.132685423529E+03    0.11771E-03   -0.29001E-03 56440   0.126E+00    0.207E-01
DAV:  16    -0.132684916674E+03    0.50685E-03   -0.97887E-04 50450   0.117E+00    0.117E-01
DAV:  17    -0.132684414413E+03    0.50226E-03   -0.13148E-03 49360   0.115E+00    0.641E-02
DAV:  18    -0.132684471090E+03   -0.56677E-04   -0.73035E-04 47020   0.588E-01    0.392E-02
DAV:  19    -0.132684443154E+03    0.27935E-04   -0.55657E-05 25710   0.269E-01    0.251E-02
DAV:  20    -0.132684441196E+03    0.19585E-05   -0.58133E-05 24890   0.139E-01    0.159E-02
DAV:  21    -0.132684444641E+03   -0.34447E-05   -0.68396E-05 27380   0.150E-01    0.950E-03
DAV:  22    -0.132684454680E+03   -0.10040E-04   -0.27063E-05 23880   0.113E-01    0.658E-03
DAV:  23    -0.132684463522E+03   -0.88420E-05   -0.21227E-05 20520   0.886E-02    0.450E-03
DAV:  24    -0.132684465812E+03   -0.22898E-05   -0.19921E-05 19400   0.738E-02
   1 F= -.13268447E+03 E0= -.13268311E+03  d E =-.270447E-02  mag=     1.3333
```

### The Fermi surface

Counting the electrons on the fine mesh at 300 K puts the Fermi level +29 meV from VASP's. The sheets are:

| Band | Share of the zone filled | States per eV and cell | Speed (10⁶ m/s) | Width (eV) |
| --- | --- | --- | --- | --- |
| 77↑ | 0.656 | 0.291 | 0.62 | 1.76 |
| 75↓ | 0.703 | 0.678 | 0.27 | 0.93 |
| 76↓ | 0.641 | 0.413 | 0.44 | 1.14 |

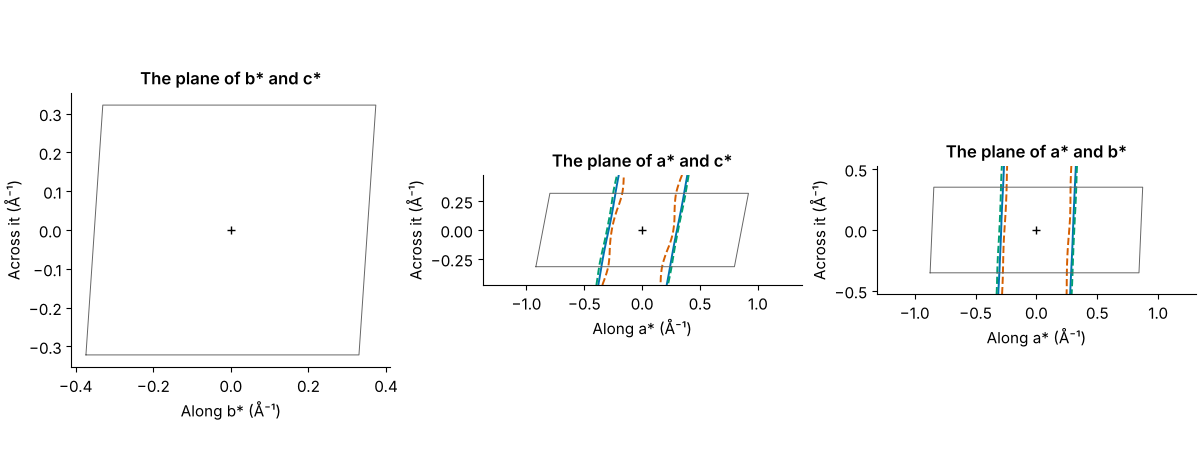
The Fermi surface of Na2Cu4TeCl8 (S777), cut by three planes through Γ, which the cross marks. The grey outline is one cell of the reciprocal lattice, whose a*, b* and c* lie along the Cartesian directions (0.98, 0.03, 0.19), (0.00, 1.00, 0.07) and (0.00, 0.00, 1.00). No sheet crosses a plane that is empty. Colours tell the bands apart. Dashed lines are those of spin ↓, the minority.

### Conduction

With one time τ between collisions, σ/τ = e² ∑ vv (−∂f/∂E) over a unit volume. At 300 K, in 10¹⁹ S/(m s), it is:

```
   11.995     0.039    -0.001
    0.039     0.004    -0.001
   -0.001    -0.001     0.020
```

Each principal value gives a plasma energy ħ√(σ/τε₀). With one free path λ instead, σ/λ is the same sum with each term over its speed. In 10¹⁴ S/m² it is:

```
    2.665     0.008    -0.002
    0.008     0.001     0.000
   -0.002     0.000     0.007
```

3 bands cross the Fermi level, with 0.092 states per eV and atom and a root mean square speed of 0.42×10⁶ m/s. The unscreened plasma energies along the principal axes are 0.043, 0.099 and 2.4 eV. The product of the resistivity and the free path is 110×10⁻¹⁶ Ω m², the inverse of the mean σ/λ, which is for grains side by side.

| T (K) | Fermi level (meV) | States per eV and atom | σ/τ (S/(m s)) | σ/τ on the coarser mesh | S (μV/K) | S on the coarser mesh |
| --- | --- | --- | --- | --- | --- | --- |
| 300 | +29 | 0.0921 | 4.01×10¹⁹ | 4.21×10¹⁹ | −5.9 | −1.5 |
| 600 | +28 | 0.0966 | 3.96×10¹⁹ | 4.13×10¹⁹ | −9.9 | −2.8 |
| 900 | +31 | 0.106 | 3.90×10¹⁹ | 4.01×10¹⁹ | −11.3 | −3.8 |

### Limits

The crystal conducts over twenty times better along (1.00, 0.00, 0.00) than across it. A metal so nearly one-dimensional is prone to a distortion or a spin wave that a larger cell would allow. Across that axis band transport hardly applies. A mesh twice as coarse, on the same density, changes the mean σ/τ by 5%, and a Fourier series smooths the places where bands cross. Spin–orbit coupling is left out. The time between collisions wasn't calculated, since that needs the coupling to phonons, so no resistivity is predicted. One time for all carriers often gives a metal's Seebeck coefficient the wrong sign.

The open shells' filling and moments are those in which this run settled, from one start. A lower state could change these values by far more than their error bars.
